# Local structure and the atoms' vibrations: LuGa2W3, polymorph S1

LuGa2W3 is treated as an alloy, with no charges.

The phonons here are calculated in the learned interatomic potential that was used for the structure search.

Total scattering and X-ray absorption fine structure see distances between atoms, blurred by vibration. Neighbours tend to move together, so the blur is less than their separate motions would give. For two atoms joined by the unit vector d, the mean square relative displacement is σ² = d·U₁·d + d·U₂·d − 2⟨(d·u₁)(d·u₂)⟩, where U is an atom's own mean square displacement and the last term is summed over all the phonons with their phases.

## Polymorph S1

The phonons are the learned potential's, from a supercell of 2376 atoms and a mesh of 14×10×4 wave vectors. Distances are those of its static structure, with no thermal expansion.

### Near contacts

Each row is a set of contacts that symmetry makes equal, in the first shell of its two elements. Two elements are listed if their shortest distance is within 1.25 times the larger of their nearest-neighbour distances. A shell ends at the widest gap in their distances that begins within 1.35 times the shortest. σ² is in Å². The last column is the share of the two atoms' separate motion at 300 K that their moving together removes.

| Pair | Length (Å) | In the primitive cell | σ² at 20 K | σ² at 100 K | σ² at 200 K | σ² at 300 K | σ² at 450 K | σ² at 600 K | Correlation |
| --- | --- | --- | --- | --- | --- | --- | --- | --- | --- |
| Ga–Ga | 2.511 | 2 | 0.0021 | 0.0024 | 0.0034 | 0.0046 | 0.0066 | 0.0087 | 45% |
| Ga–Ga | 2.511 | 2 | 0.0021 | 0.0024 | 0.0034 | 0.0046 | 0.0066 | 0.0087 | 45% |
| Ga–Ga | 2.520 | 2 | 0.0023 | 0.0026 | 0.0038 | 0.0052 | 0.0075 | 0.0099 | 57% |
| Ga–Ga | 2.520 | 2 | 0.0023 | 0.0026 | 0.0038 | 0.0052 | 0.0075 | 0.0099 | 57% |
| Ga–Ga | 2.755 | 2 | 0.0036 | 0.0051 | 0.0085 | 0.0123 | 0.0181 | 0.0240 | 43% |
| Lu–Ga | 2.896 | 4 | 0.0020 | 0.0025 | 0.0039 | 0.0056 | 0.0082 | 0.0108 | 45% |
| Lu–Ga | 2.896 | 4 | 0.0020 | 0.0025 | 0.0039 | 0.0056 | 0.0082 | 0.0108 | 45% |
| Lu–Ga | 2.915 | 4 | 0.0020 | 0.0025 | 0.0040 | 0.0057 | 0.0083 | 0.0109 | 41% |
| Lu–Ga | 2.915 | 4 | 0.0020 | 0.0025 | 0.0040 | 0.0057 | 0.0083 | 0.0109 | 41% |
| Lu–Ga | 2.990 | 2 | 0.0023 | 0.0032 | 0.0054 | 0.0077 | 0.0114 | 0.0151 | 34% |
| Lu–Ga | 2.990 | 2 | 0.0023 | 0.0032 | 0.0054 | 0.0077 | 0.0114 | 0.0151 | 34% |
| Lu–Ga | 3.040 | 4 | 0.0024 | 0.0034 | 0.0057 | 0.0083 | 0.0122 | 0.0162 | 29% |
| Lu–Ga | 3.040 | 4 | 0.0024 | 0.0034 | 0.0057 | 0.0083 | 0.0122 | 0.0162 | 29% |
| Lu–Ga | 3.274 | 2 | 0.0027 | 0.0043 | 0.0074 | 0.0108 | 0.0160 | 0.0212 | 11% |
| Lu–Ga | 3.274 | 2 | 0.0027 | 0.0043 | 0.0074 | 0.0108 | 0.0160 | 0.0212 | 11% |
| Lu–Ga | 3.311 | 4 | 0.0028 | 0.0044 | 0.0078 | 0.0113 | 0.0167 | 0.0222 | 10% |
| Lu–Ga | 3.311 | 4 | 0.0028 | 0.0044 | 0.0077 | 0.0113 | 0.0167 | 0.0222 | 10% |
| Ga–W | 2.555 | 2 | 0.0014 | 0.0016 | 0.0022 | 0.0030 | 0.0042 | 0.0055 | 56% |
| Ga–W | 2.555 | 2 | 0.0014 | 0.0016 | 0.0022 | 0.0030 | 0.0042 | 0.0055 | 56% |
| Ga–W | 2.573 | 2 | 0.0015 | 0.0017 | 0.0024 | 0.0033 | 0.0047 | 0.0061 | 55% |
| Ga–W | 2.573 | 2 | 0.0015 | 0.0017 | 0.0024 | 0.0033 | 0.0047 | 0.0061 | 55% |
| Ga–W | 2.851 | 4 | 0.0019 | 0.0024 | 0.0037 | 0.0052 | 0.0076 | 0.0100 | 27% |
| Ga–W | 2.851 | 4 | 0.0019 | 0.0024 | 0.0037 | 0.0052 | 0.0076 | 0.0100 | 27% |
| Lu–Lu | 3.285 | 2 | 0.0015 | 0.0021 | 0.0035 | 0.0051 | 0.0075 | 0.0099 | 30% |
| Lu–Lu | 3.286 | 2 | 0.0015 | 0.0021 | 0.0035 | 0.0051 | 0.0075 | 0.0099 | 30% |
| Lu–W | 3.183 | 2 | 0.0016 | 0.0026 | 0.0045 | 0.0066 | 0.0098 | 0.0130 | 23% |
| Lu–W | 3.183 | 2 | 0.0016 | 0.0026 | 0.0045 | 0.0066 | 0.0098 | 0.0130 | 23% |
| Lu–W | 3.189 | 2 | 0.0016 | 0.0025 | 0.0043 | 0.0063 | 0.0093 | 0.0123 | 22% |
| Lu–W | 3.189 | 2 | 0.0016 | 0.0025 | 0.0043 | 0.0063 | 0.0093 | 0.0123 | 22% |
| Lu–W | 3.637 | 4 | 0.0018 | 0.0030 | 0.0054 | 0.0079 | 0.0118 | 0.0156 | 9% |
| Lu–W | 3.648 | 4 | 0.0017 | 0.0030 | 0.0053 | 0.0078 | 0.0115 | 0.0153 | 8% |
| W–W | 2.702 | 2 | 0.0011 | 0.0013 | 0.0021 | 0.0030 | 0.0044 | 0.0058 | 43% |
| W–W | 2.703 | 2 | 0.0011 | 0.0013 | 0.0021 | 0.0030 | 0.0044 | 0.0058 | 43% |
| W–W | 2.707 | 2 | 0.0011 | 0.0014 | 0.0021 | 0.0030 | 0.0045 | 0.0059 | 43% |
| W–W | 2.707 | 2 | 0.0011 | 0.0014 | 0.0022 | 0.0030 | 0.0045 | 0.0059 | 43% |
| W–W | 2.752 | 2 | 0.0011 | 0.0013 | 0.0021 | 0.0029 | 0.0042 | 0.0056 | 39% |
| W–W | 2.753 | 4 | 0.0011 | 0.0013 | 0.0021 | 0.0029 | 0.0042 | 0.0056 | 39% |
| W–W | 2.755 | 2 | 0.0011 | 0.0013 | 0.0021 | 0.0029 | 0.0042 | 0.0056 | 39% |
| W–W | 2.757 | 4 | 0.0012 | 0.0015 | 0.0024 | 0.0034 | 0.0050 | 0.0066 | 35% |
| W–W | 2.758 | 4 | 0.0012 | 0.0015 | 0.0024 | 0.0034 | 0.0050 | 0.0066 | 35% |
| W–W | 2.758 | 4 | 0.0012 | 0.0015 | 0.0024 | 0.0034 | 0.0049 | 0.0065 | 35% |
| W–W | 2.759 | 4 | 0.0012 | 0.0015 | 0.0024 | 0.0034 | 0.0049 | 0.0065 | 35% |
| W–W | 2.797 | 2 | 0.0012 | 0.0015 | 0.0024 | 0.0034 | 0.0049 | 0.0065 | 36% |
| W–W | 2.797 | 2 | 0.0012 | 0.0015 | 0.0024 | 0.0034 | 0.0049 | 0.0065 | 37% |
| W–W | 2.799 | 2 | 0.0012 | 0.0015 | 0.0024 | 0.0034 | 0.0050 | 0.0066 | 36% |
| W–W | 2.799 | 2 | 0.0012 | 0.0015 | 0.0024 | 0.0034 | 0.0050 | 0.0066 | 36% |
| W–W | 3.044 | 4 | 0.0011 | 0.0013 | 0.0021 | 0.0029 | 0.0043 | 0.0056 | 42% |
| W–W | 3.050 | 4 | 0.0011 | 0.0013 | 0.0021 | 0.0029 | 0.0043 | 0.0056 | 42% |
| W–W | 3.200 | 4 | 0.0011 | 0.0014 | 0.0022 | 0.0032 | 0.0047 | 0.0061 | 36% |
| W–W | 3.200 | 4 | 0.0011 | 0.0014 | 0.0022 | 0.0032 | 0.0047 | 0.0061 | 36% |
| W–W | 3.283 | 2 | 0.0012 | 0.0016 | 0.0027 | 0.0039 | 0.0057 | 0.0075 | 29% |
| W–W | 3.285 | 2 | 0.0012 | 0.0016 | 0.0026 | 0.0037 | 0.0055 | 0.0073 | 29% |
| W–W | 3.285 | 2 | 0.0013 | 0.0017 | 0.0027 | 0.0039 | 0.0058 | 0.0076 | 30% |
| W–W | 3.286 | 2 | 0.0012 | 0.0016 | 0.0026 | 0.0037 | 0.0055 | 0.0073 | 29% |
| W–W | 3.286 | 2 | 0.0013 | 0.0017 | 0.0027 | 0.0039 | 0.0058 | 0.0077 | 29% |
| W–W | 3.288 | 2 | 0.0012 | 0.0017 | 0.0027 | 0.0039 | 0.0057 | 0.0075 | 28% |

Where a shell is narrow, a measurement sees its thermal σ² and the static variance of its lengths added together. By kind, and split at any gap of over 0.2 Å, these are:

| Pair | Contacts in the primitive cell | Mean length (Å) | Static variance (Å²) | Thermal σ² at 20 K (Å²) | At 300 K | Range of lengths (Å) | Range of σ² at 300 K |
| --- | --- | --- | --- | --- | --- | --- | --- |
| Ga–Ga from 2.51 Å | 8 | 2.515 | 0.0000 | 0.0022 | 0.0049 | 2.511 to 2.520 | 0.0046 to 0.0052 |
| Ga–Ga from 2.75 Å | 2 | 2.755 | 0.0000 | 0.0036 | 0.0123 | 2.755 to 2.755 | 0.0123 to 0.0123 |
| Lu–Ga from 2.90 Å | 28 | 2.956 | 0.0037 | 0.0021 | 0.0067 | 2.896 to 3.040 | 0.0056 to 0.0083 |
| Lu–Ga from 3.27 Å | 12 | 3.299 | 0.0003 | 0.0028 | 0.0111 | 3.274 to 3.311 | 0.0108 to 0.0113 |
| Ga–W from 2.56 Å | 8 | 2.564 | 0.0001 | 0.0015 | 0.0031 | 2.555 to 2.573 | 0.0030 to 0.0033 |
| Ga–W from 2.85 Å | 8 | 2.851 | 0.0000 | 0.0019 | 0.0052 | 2.851 to 2.851 | 0.0052 to 0.0052 |
| Lu–Lu | 4 | 3.285 | 0.0000 | 0.0015 | 0.0051 | 3.285 to 3.286 | 0.0051 to 0.0051 |
| Lu–W from 3.18 Å | 8 | 3.186 | 0.0000 | 0.0016 | 0.0064 | 3.183 to 3.189 | 0.0063 to 0.0066 |
| Lu–W from 3.64 Å | 8 | 3.643 | 0.0000 | 0.0018 | 0.0078 | 3.637 to 3.648 | 0.0078 to 0.0079 |
| W–W from 2.70 Å | 40 | 2.754 | 0.0009 | 0.0011 | 0.0032 | 2.702 to 2.799 | 0.0029 to 0.0034 |
| W–W from 3.04 Å | 28 | 3.193 | 0.0098 | 0.0012 | 0.0034 | 3.044 to 3.288 | 0.0029 to 0.0039 |

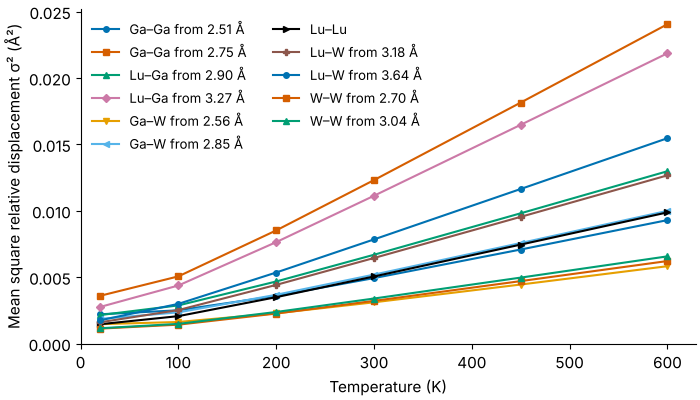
The mean σ² of each kind of near contact in S1. A stiff bond has a small value that rises slowly.

### Pair distribution

Every pair within 13.5 Å adds a Gaussian of variance σ² at its distance. With ρᵢⱼ(r) the pairs of two elements per Å and per atom, each counted from both of its atoms, ρ the atoms per Å³ and w an element's weight, G(r) = Σ wᵢ·wⱼ·ρᵢⱼ(r)/(⟨w⟩²·r) − 4πr·ρ. Here ρ = 1/17.255. For X-rays w is taken as the atomic number, and for neutrons it is the natural element's scattering length in pymatgen's table. At 300 K, in 1/Å²:

| r (Å) | X-rays | neutrons |
| --- | --- | --- |
| 1.20 | −0.87 | −0.87 |
| 1.30 | −0.95 | −0.95 |
| 1.40 | −1.02 | −1.02 |
| 1.50 | −1.09 | −1.09 |
| 1.60 | −1.17 | −1.17 |
| 1.70 | −1.24 | −1.24 |
| 1.80 | −1.31 | −1.31 |
| 1.90 | −1.38 | −1.38 |
| 2.00 | −1.46 | −1.46 |
| 2.10 | −1.53 | −1.53 |
| 2.20 | −1.60 | −1.60 |
| 2.30 | −1.67 | −1.65 |
| 2.40 | −1.62 | −1.13 |
| 2.50 | −0.75 | 1.31 |
| 2.60 | −0.05 | 0.94 |
| 2.70 | 6.71 | 2.18 |
| 2.80 | 8.33 | 4.42 |
| 2.90 | 1.41 | 3.72 |
| 3.00 | 1.35 | 2.33 |
| 3.10 | 1.57 | 1.16 |
| 3.20 | 3.87 | 2.33 |
| 3.30 | 3.20 | 2.33 |
| 3.40 | −1.15 | −0.69 |
| 3.50 | −2.05 | −1.97 |
| 3.60 | −1.48 | −1.81 |
| 3.70 | −1.67 | −1.89 |
| 3.80 | −2.44 | −2.19 |
| 3.90 | −2.67 | −2.03 |
| 4.00 | −2.65 | −1.77 |
| 4.10 | −2.40 | −1.12 |
| 4.20 | −2.33 | −0.64 |
| 4.30 | −1.19 | 0.25 |
| 4.40 | 2.61 | 1.53 |
| 4.50 | 2.56 | 0.20 |
| 4.60 | 0.36 | −1.36 |
| 4.70 | −2.10 | −2.28 |
| 4.80 | −1.32 | −1.19 |
| 4.90 | 0.62 | 0.57 |
| 5.00 | −0.26 | −0.18 |
| 5.10 | 0.32 | 0.49 |
| 5.20 | 2.80 | 1.72 |
| 5.30 | 3.20 | 2.59 |
| 5.40 | 8.05 | 5.95 |
| 5.50 | 7.16 | 5.65 |
| 5.60 | 0.59 | 0.74 |
| 5.70 | −0.87 | −0.81 |
| 5.80 | −1.36 | −0.87 |
| 5.90 | −2.30 | −1.33 |
| 6.00 | −2.47 | −1.64 |
| 6.10 | −3.04 | −2.25 |
| 6.20 | −2.84 | −2.50 |
| 6.30 | −3.17 | −2.93 |
| 6.40 | −3.64 | −2.84 |
| 6.50 | −2.28 | −1.47 |
| 6.60 | −1.11 | −0.61 |
| 6.70 | −2.11 | −1.40 |
| 6.80 | 0.91 | 0.88 |
| 6.90 | 3.57 | 3.32 |
| 7.00 | 4.75 | 3.12 |
| 7.10 | 2.07 | 1.20 |
| 7.20 | 1.03 | 0.50 |
| 7.30 | 1.48 | 0.38 |
| 7.40 | 0.95 | 0.34 |
| 7.50 | 0.01 | 0.07 |
| 7.60 | −1.34 | −0.89 |
| 7.70 | −0.56 | −1.41 |
| 7.80 | −0.21 | −0.53 |
| 7.90 | 2.75 | 2.62 |
| 8.00 | 0.61 | 1.38 |

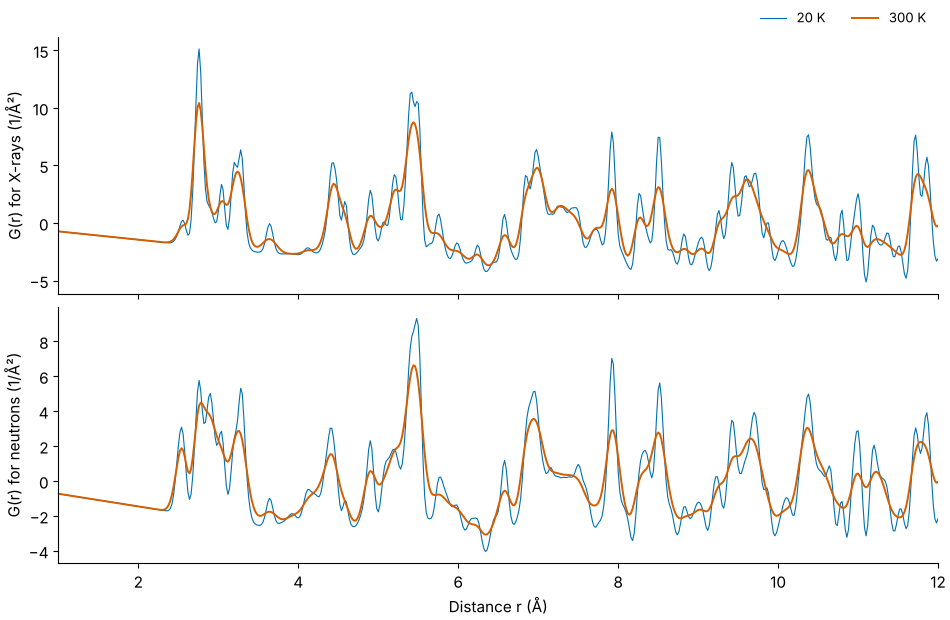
The reduced pair distribution function of S1 at 20 and 300 K, weighted for X-rays and for neutrons. The peaks' widths come from harmonic vibration alone, with no instrument's blur.

### Kinetic energies and isotopes

An atom's kinetic energy K is half of its share of every mode's energy, and its mean force constant is its mass times its mean square angular frequency. K exceeds the classical 3kT/2 by an amount that, when hot, goes as the force constant over the mass, so among one element's sites the stiffest draws the heavy isotopes most. Modes too soft to count elsewhere are given their classical energy here. For a nominal isotope one unit heavier than the element's mean mass m, whether or not it has one, ln β = (K/kT − 3/2)/(m + 1), to first order in the mass. For the first site below at 300 K that is (41.841/25.852 − 1.5)/(69.72 + 1) = 1.68×10⁻³. Between two phases at equilibrium the difference of their 1000 ln β is the vibrational part of the fractionation, per thousand. In the heaviest elements the nucleus's size matters more.

| Element | Atoms | Nearest neighbour (Å) | K at 20 K (meV) | K at 300 K | K at 600 K | Force constant (N/m) | 1000 ln β at 300 K | At 600 K |
| --- | --- | --- | --- | --- | --- | --- | --- | --- |
| Ga | 2 | 2.511 | 18.271 | 41.841 | 79.111 | 173 | 1.68 | 0.43 |
| Ga | 2 | 2.511 | 14.469 | 40.787 | 78.572 | 113 | 1.10 | 0.28 |
| Ga | 2 | 2.511 | 18.273 | 41.841 | 79.111 | 173 | 1.68 | 0.43 |
| Ga | 2 | 2.511 | 14.469 | 40.787 | 78.572 | 113 | 1.10 | 0.28 |
| Lu | 2 | 2.896 | 10.169 | 39.764 | 78.052 | 138 | 0.22 | 0.05 |
| Lu | 2 | 2.915 | 10.212 | 39.769 | 78.055 | 139 | 0.22 | 0.05 |
| W | 2 | 2.702 | 14.840 | 40.763 | 78.557 | 293 | 0.42 | 0.10 |
| W | 2 | 2.573 | 14.484 | 40.723 | 78.538 | 287 | 0.41 | 0.10 |
| W | 2 | 2.757 | 13.618 | 40.430 | 78.388 | 243 | 0.35 | 0.09 |
| W | 2 | 2.703 | 14.844 | 40.764 | 78.558 | 293 | 0.42 | 0.10 |
| W | 2 | 2.555 | 14.594 | 40.760 | 78.558 | 293 | 0.41 | 0.10 |
| W | 2 | 2.758 | 13.620 | 40.431 | 78.388 | 243 | 0.35 | 0.09 |

## Limits

The motion is harmonic, so the peaks are symmetric. These values have no error bar of their own.
